# Inelastic neutron scattering: Ca2Sn5I2O6, polymorph S1

The nominal charges in Ca2Sn5I2O6 are Ca +2, Sn +2, I -1 and O -2.

The phonons here are calculated in the learned interatomic potential that was used for the structure search.

A neutron that creates a phonon loses that phonon's energy, so the scattering at each momentum transfer Q maps the spectrum. For one mode of angular frequency ω and eigenvector e, the strength is |Σ b·exp(−Q·U·Q/2)·(Q·e)/√m|²·(n + 1)·ħ/(2ω). Σ runs over the primitive cell's N atoms, b is the natural element's coherent scattering length in pymatgen's table, U the atom's mean square displacement, m its mass and n the mode's occupation. The dynamical matrix is taken at Q with the atoms' positions in its phases, so e already holds the phase factor through which the atoms interfere. S(Q, E) is the sum of the strengths in an energy bin, averaged over the directions of Q, and divided by N and by the bin's width. Modes under 0.1 THz are left out.

## Polymorph S1

The phonons are the learned potential's, from a supercell of 1860 atoms. In each of 40 shells of Q, 0.25 1/Å thick, 100 vectors were drawn at random. The table gives S(Q, E) in thousandths of fm² per meV and atom, averaged over ranges of Q in 1/Å. Empty rows are skipped. Below the optical modes the scattering comes from few of the vectors, and is the least sure. Warming fills the low modes, but its thermal factor also weakens every one-phonon line, so the warm spectrum can lie under the cold one at high energies.

| Energy (meV) | 20 K, Q 0 to 2 | 20 K, Q 2 to 4 | 20 K, Q 4 to 6 | 20 K, Q 6 to 8 | 20 K, Q 8 to 10 | 300 K, Q 2 to 10 |
| --- | --- | --- | --- | --- | --- | --- |
| 0.0 to 2.4 | 2.4 | 22.8 | 49.5 | 127.8 | 154.0 | 463.9 |
| 2.4 to 4.8 | 5.4 | 56.2 | 125.5 | 248.6 | 370.3 | 594.6 |
| 4.8 to 7.1 | 3.1 | 32.9 | 79.5 | 148.7 | 216.2 | 238.8 |
| 7.1 to 9.5 | 3.2 | 31.6 | 73.2 | 141.8 | 213.4 | 190.8 |
| 9.5 to 11.9 | 2.4 | 28.4 | 62.7 | 126.7 | 194.6 | 148.0 |
| 11.9 to 14.3 | 1.6 | 19.2 | 40.9 | 85.7 | 118.7 | 83.9 |
| 14.3 to 16.6 | 2.0 | 19.4 | 43.4 | 90.1 | 128.3 | 75.1 |
| 16.6 to 19.0 | 0.7 | 8.2 | 17.5 | 33.8 | 52.6 | 29.6 |
| 19.0 to 21.4 | 0.5 | 7.2 | 14.8 | 27.0 | 42.0 | 21.5 |
| 21.4 to 23.8 | 1.7 | 14.3 | 33.6 | 61.3 | 89.2 | 41.0 |
| 23.8 to 26.1 | 1.1 | 7.7 | 19.7 | 35.5 | 54.0 | 23.1 |
| 26.1 to 28.5 | 1.2 | 8.4 | 21.4 | 39.3 | 57.7 | 24.5 |
| 28.5 to 30.9 | 0.8 | 7.2 | 18.0 | 34.6 | 46.3 | 20.0 |
| 30.9 to 33.3 | 0.7 | 5.4 | 13.2 | 23.2 | 35.6 | 14.7 |
| 33.3 to 35.7 | 1.0 | 7.3 | 19.4 | 35.7 | 48.8 | 20.1 |
| 35.7 to 38.0 | 0.7 | 4.9 | 12.3 | 22.0 | 31.2 | 13.0 |
| 38.0 to 40.4 | 1.0 | 7.9 | 19.9 | 36.9 | 52.8 | 20.7 |
| 40.4 to 42.8 | 1.3 | 8.5 | 21.7 | 37.7 | 50.9 | 20.2 |
| 42.8 to 45.2 | 1.4 | 8.6 | 24.7 | 39.7 | 58.3 | 21.0 |
| 45.2 to 47.5 | 2.2 | 12.3 | 33.9 | 56.7 | 83.0 | 30.6 |
| 47.5 to 49.9 | 1.0 | 6.2 | 15.7 | 26.5 | 42.4 | 13.9 |
| 49.9 to 52.3 | 1.0 | 6.9 | 19.3 | 33.2 | 45.6 | 16.7 |
| 52.3 to 54.7 | 0.9 | 6.4 | 17.4 | 29.7 | 43.8 | 15.0 |
| 54.7 to 57.0 | 0.6 | 3.9 | 11.0 | 17.5 | 26.7 | 9.4 |
| 57.0 to 59.4 | 0.7 | 4.6 | 11.7 | 21.0 | 33.0 | 10.1 |
| 59.4 to 61.8 | 0.5 | 2.8 | 7.7 | 14.4 | 20.1 | 6.7 |
| 61.8 to 64.2 | 0.8 | 4.5 | 13.0 | 21.5 | 34.0 | 10.9 |
| 64.2 to 66.6 | 0.5 | 3.4 | 9.4 | 15.9 | 21.7 | 7.8 |
| 66.6 to 68.9 | 0.4 | 2.4 | 6.0 | 10.1 | 16.0 | 5.3 |
| 68.9 to 71.3 | 1.4 | 6.0 | 16.5 | 27.8 | 42.3 | 13.9 |
| 71.3 to 73.7 | 0.8 | 3.5 | 9.3 | 15.9 | 21.2 | 7.6 |
| 73.7 to 76.1 | 0.1 | 0.3 | 0.6 | 1.7 | 2.0 | 0.6 |
| 87.9 to 90.3 | 0.8 | 3.6 | 9.7 | 16.6 | 25.2 | 7.3 |
| 90.3 to 92.7 | 0.0 | 0.2 | 0.5 | 1.2 | 1.5 | 0.5 |

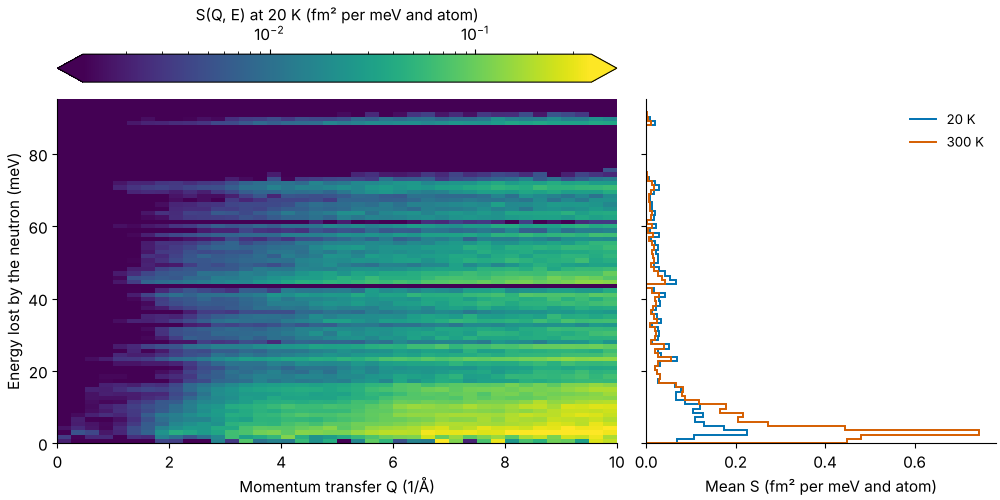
The coherent one-phonon scattering by a powder of S1 at 20 K (left, on a logarithmic scale), and its mean over Q from 2 to 10 1/Å at two temperatures (right). The speckle comes from sampling 100 vectors in each shell of Q.

These are the peaks of the mean spectrum at 20 K. A peak is a bin, 1.19 meV wide, that stands over three combined standard errors above the dip between it and any higher one. The search starts after the first bin that lies wholly above 0.1 THz, and at most the ten highest are listed.

| Energy (meV) | THz | S (fm² per meV and atom) | Standard error of S over ten batches of directions |
| --- | --- | --- | --- |
| 3.0 | 0.72 | 0.2259 | ±0.0050 |
| 7.7 | 1.87 | 0.1260 | ±0.0023 |
| 10.1 | 2.44 | 0.1199 | ±0.0018 |
| 14.9 | 3.59 | 0.0768 | ±0.0012 |
| 18.4 | 4.45 | 0.0299 | ±0.0010 |
| 23.2 | 5.60 | 0.0690 | ±0.0021 |
| 26.7 | 6.47 | 0.0507 | ±0.0010 |
| 33.9 | 8.19 | 0.0323 | ±0.0008 |
| 41.0 | 9.91 | 0.0411 | ±0.0009 |
| 44.6 | 10.78 | 0.0656 | ±0.0016 |

## Limits

The bars cover the sampling alone. Incoherent scattering, absorption, scattering by several phonons and the modes' widths are left out, as is which Q and E an instrument can reach. With the force constants interpolated between the supercell's own wave vectors, S1 has imaginary modes down to 0.22i THz, which are left out of any sum that meets them. At q = (0, −1/7, 0) in the conventional cell's reciprocal axes, interpolation gives 0.22i THz, and a supercell that holds that wave vector gives 0.18 THz. So that mode is an artefact of the interpolation. No separate long-range electric term is added to the phonons, so the splitting of longitudinal from transverse optical modes is missing at Γ and rough near it.
